# The melt: density, structure, diffusion and viscosity: Sn5PbCO4, polymorph S52

The nominal charges in Sn5PbCO4 are Sn +2, Pb +2, C -4 and O -2.

Classical molecular dynamics of the melt in a learned interatomic potential, with diffusion from mean squared displacements and viscosity from the Green–Kubo relation. A melt has no memory of a polymorph, so this holds for the composition. The box holds 352 atoms for 82 ps, so the melt cannot part into two liquids or lose a gas as a real one might, and diffusion in so small a box is somewhat too slow. The nuclei are classical, and the potential has no explicit electrons.

A box of 352 atoms was melted at 1240 K and drawn out into a cube. Copies were run at 1.05, 1.2 and 1.35 times 600 K, a working value that was set from the runs on polymorph S52 and is not a melting point. Each settled for 12 ps and was measured for 20 ps at zero pressure, and then ran for 50 ps at its mean volume with a weak thermostat. The time step was 2 fs.

A run is left out if it swelled to over 2.5 times the volume of the crystal at rest, as when something boils off, or if its volume drifted steadily by over 6% from the first three tenths of the measured stretch to the last three. So is any run hotter than one that swelled.

| T (K) | Volume over the crystal's | Drift (%) | Kept |
| --- | --- | --- | --- |
| 630 | 1.07 ± 0.01 | 0.4 | yes |
| 720 | 1.06 ± 0.01 | 2.2 | yes |
| 810 | 1.08 ± 0.01 | 0.0 | yes |

## Density and heat capacity

The enthalpy is measured from the crystal at rest, whose volume is 20.85 Å³ per atom. Errors are from five blocks, and are doubled, since a melt's blocks are correlated. The density is 1.66054 × 79.705/V, where 79.705 is the mean atomic mass.

| T set (K) | T found (K) | Enthalpy (meV/atom) | V (Å³/atom) | Density (g/cm³) |
| --- | --- | --- | --- | --- |
| 630 | 629 | 229.3 ± 5.0 | 22.20 ± 0.06 | 5.961 ± 0.017 |
| 720 | 717 | 259.1 ± 7.6 | 22.03 ± 0.21 | 6.008 ± 0.056 |
| 810 | 818 | 284.1 ± 3.8 | 22.42 ± 0.04 | 5.904 ± 0.010 |

A melt that is still settling, or boiling, shows a drift. These are successive tenths of each measured stretch, as the enthalpy and V.

| Tenth | 630 K | 720 K | 810 K |
| --- | --- | --- | --- |
| 1 | 236.3, 22.15 | 262.4, 21.97 | 287.8, 22.32 |
| 2 | 235.7, 22.16 | 262.1, 21.72 | 283.3, 22.37 |
| 3 | 235.0, 22.18 | 268.5, 21.86 | 275.2, 22.50 |
| 4 | 233.0, 22.05 | 271.1, 21.98 | 285.2, 22.33 |
| 5 | 222.2, 22.13 | 258.5, 21.90 | 290.5, 22.51 |
| 6 | 230.7, 22.27 | 258.8, 21.78 | 279.3, 22.38 |
| 7 | 231.0, 22.35 | 264.5, 22.10 | 290.5, 22.55 |
| 8 | 223.9, 22.23 | 252.9, 22.57 | 289.8, 22.35 |
| 9 | 225.8, 22.39 | 248.3, 22.30 | 283.6, 22.40 |
| 10 | 219.1, 22.13 | 244.0, 22.11 | 275.7, 22.47 |

A straight line's slope is Σ (T − T̄) y / Σ (T − T̄)², with the temperatures found, and its error is from the points' errors or their scatter, whichever is larger. With y = ln V the expansion is 0.97/17889 = 54 ± 76 × 10⁻⁶/K, and with y the enthalpy the heat capacity is 5170/17889 = 0.2890 meV/K per atom, or 3.35 ± 0.38 k.

## Structure

g(r) is the density of one element's atoms at a distance r from another's, over their mean density. It was gathered in steps of 0.05 Å, and is printed in steps of 0.1 Å from the first that isn't empty.

At 630 K:

| r (Å) | C–C | C–O | C–Sn | C–Pb | O–O | O–Sn | O–Pb | Sn–Sn | Sn–Pb | Pb–Pb |
| --- | --- | --- | --- | --- | --- | --- | --- | --- | --- | --- |
| 1.15 | 0 | 1.29 | 0 | 0 | 0 | 0 | 0 | 0 | 0 | 0 |
| 1.25 | 0 | 54.34 | 0 | 0 | 0 | 0 | 0 | 0 | 0 | 0 |
| 1.35 | 0 | 31.07 | 0 | 0 | 0 | 0 | 0 | 0 | 0 | 0 |
| 1.45 | 0 | 1.09 | 0 | 0 | 0 | 0 | 0 | 0 | 0 | 0 |
| 1.55 | 0 | 0.01 | 0 | 0 | 0 | 0 | 0 | 0 | 0 | 0 |
| 1.65 | 0 | 0 | 0 | 0 | 0 | 0 | 0 | 0 | 0 | 0 |
| 1.75 | 0 | 0 | 0 | 0 | 0 | 0 | 0 | 0 | 0 | 0 |
| 1.85 | 0 | 0 | 0 | 0 | 0 | 0.01 | 0 | 0 | 0 | 0 |
| 1.95 | 0 | 0 | 0 | 0 | 0 | 0.61 | 0 | 0 | 0 | 0 |
| 2.05 | 0 | 0 | 0 | 0 | 0.14 | 3.00 | 0 | 0 | 0 | 0 |
| 2.15 | 0 | 0 | 0 | 0 | 4.48 | 3.87 | 0.03 | 0 | 0 | 0 |
| 2.25 | 0 | 0 | 0 | 0 | 8.43 | 2.49 | 0.08 | 0 | 0 | 0 |
| 2.35 | 0 | 0.01 | 0 | 0 | 1.62 | 1.31 | 0.10 | 0 | 0 | 0 |
| 2.45 | 0 | 0.05 | 0.01 | 0 | 0.26 | 0.78 | 0.16 | 0 | 0 | 0 |
| 2.55 | 0 | 0.11 | 0.16 | 0 | 0.82 | 0.60 | 0.20 | 0 | 0 | 0 |
| 2.65 | 0.01 | 0.26 | 0.54 | 0 | 1.62 | 0.48 | 0.26 | 0.04 | 0 | 0 |
| 2.75 | 0.05 | 0.51 | 1.09 | 0 | 2.46 | 0.50 | 0.33 | 0.31 | 0.07 | 0 |
| 2.85 | 0.13 | 0.69 | 1.54 | 0.02 | 2.87 | 0.50 | 0.41 | 1.08 | 0.49 | 0.21 |
| 2.95 | 0.18 | 0.95 | 1.95 | 0.07 | 2.90 | 0.51 | 0.44 | 1.85 | 1.33 | 1.00 |
| 3.05 | 0.42 | 1.23 | 2.16 | 0.15 | 2.62 | 0.55 | 0.46 | 2.25 | 2.24 | 2.50 |
| 3.15 | 0.72 | 1.48 | 2.06 | 0.24 | 2.29 | 0.58 | 0.53 | 2.13 | 2.68 | 3.51 |
| 3.25 | 0.89 | 1.69 | 1.76 | 0.52 | 1.87 | 0.60 | 0.52 | 1.94 | 2.59 | 4.01 |
| 3.35 | 1.03 | 1.84 | 1.28 | 0.72 | 1.45 | 0.67 | 0.59 | 1.76 | 2.34 | 4.56 |
| 3.45 | 1.36 | 1.84 | 1.06 | 0.85 | 1.16 | 0.70 | 0.64 | 1.64 | 1.97 | 3.47 |
| 3.55 | 1.73 | 1.95 | 0.91 | 0.99 | 1.03 | 0.76 | 0.65 | 1.61 | 1.68 | 2.59 |
| 3.65 | 1.81 | 1.99 | 0.88 | 1.13 | 0.89 | 0.79 | 0.67 | 1.57 | 1.49 | 1.97 |
| 3.75 | 1.99 | 2.09 | 0.84 | 1.03 | 0.86 | 0.81 | 0.72 | 1.45 | 1.28 | 1.78 |
| 3.85 | 2.12 | 2.30 | 0.84 | 1.10 | 0.84 | 0.90 | 0.69 | 1.30 | 1.13 | 1.30 |
| 3.95 | 1.99 | 2.32 | 0.81 | 1.17 | 0.85 | 0.99 | 0.73 | 1.12 | 1.05 | 0.98 |
| 4.05 | 2.03 | 2.12 | 0.78 | 1.02 | 0.91 | 1.05 | 0.84 | 1.00 | 0.97 | 0.81 |
| 4.15 | 1.84 | 1.81 | 0.81 | 1.15 | 1.00 | 1.12 | 0.79 | 0.91 | 0.88 | 0.73 |
| 4.25 | 1.96 | 1.50 | 0.83 | 1.06 | 1.09 | 1.08 | 0.81 | 0.88 | 0.85 | 0.72 |
| 4.35 | 2.02 | 1.25 | 0.82 | 1.02 | 1.22 | 1.00 | 0.83 | 0.84 | 0.81 | 0.66 |
| 4.45 | 1.90 | 1.08 | 0.86 | 0.86 | 1.38 | 0.94 | 0.84 | 0.86 | 0.80 | 0.62 |
| 4.55 | 1.98 | 1.02 | 0.86 | 0.81 | 1.49 | 0.92 | 0.83 | 0.82 | 0.81 | 0.64 |
| 4.65 | 1.68 | 0.93 | 0.81 | 0.82 | 1.57 | 0.92 | 0.87 | 0.82 | 0.81 | 0.53 |
| 4.75 | 1.58 | 0.86 | 0.84 | 0.85 | 1.59 | 0.89 | 0.89 | 0.85 | 0.84 | 0.56 |
| 4.85 | 1.53 | 0.92 | 0.78 | 0.77 | 1.59 | 0.89 | 0.87 | 0.85 | 0.84 | 0.64 |
| 4.95 | 1.48 | 0.96 | 0.85 | 0.75 | 1.51 | 0.87 | 0.88 | 0.85 | 0.88 | 0.73 |
| 5.05 | 1.47 | 0.96 | 0.81 | 0.76 | 1.44 | 0.85 | 0.85 | 0.85 | 0.93 | 0.74 |
| 5.15 | 1.24 | 1.03 | 0.80 | 0.80 | 1.32 | 0.84 | 0.89 | 0.87 | 0.94 | 0.79 |
| 5.25 | 1.08 | 1.16 | 0.84 | 0.75 | 1.25 | 0.84 | 0.94 | 0.88 | 0.93 | 0.91 |
| 5.35 | 0.82 | 1.19 | 0.80 | 0.67 | 1.18 | 0.88 | 0.96 | 0.91 | 0.98 | 0.96 |
| 5.45 | 0.71 | 1.21 | 0.81 | 0.65 | 1.09 | 0.89 | 0.95 | 0.92 | 1.02 | 0.94 |
| 5.55 | 0.67 | 1.24 | 0.84 | 0.80 | 1.06 | 0.89 | 0.99 | 0.93 | 1.04 | 1.03 |
| 5.65 | 0.58 | 1.24 | 0.86 | 0.79 | 1.04 | 0.93 | 1.04 | 0.93 | 1.06 | 0.98 |
| 5.75 | 0.61 | 1.23 | 0.85 | 0.85 | 0.99 | 0.94 | 1.01 | 0.98 | 1.06 | 1.01 |
| 5.85 | 0.70 | 1.22 | 0.87 | 0.73 | 0.98 | 0.97 | 1.05 | 0.99 | 1.10 | 1.06 |
| 5.95 | 0.72 | 1.20 | 0.91 | 0.88 | 0.95 | 0.97 | 1.04 | 1.04 | 1.09 | 1.08 |

At 720 K:

| r (Å) | C–C | C–O | C–Sn | C–Pb | O–O | O–Sn | O–Pb | Sn–Sn | Sn–Pb | Pb–Pb |
| --- | --- | --- | --- | --- | --- | --- | --- | --- | --- | --- |
| 1.15 | 0 | 1.53 | 0 | 0 | 0 | 0 | 0 | 0 | 0 | 0 |
| 1.25 | 0 | 52.19 | 0 | 0 | 0 | 0 | 0 | 0 | 0 | 0 |
| 1.35 | 0 | 31.86 | 0 | 0 | 0 | 0 | 0 | 0 | 0 | 0 |
| 1.45 | 0 | 1.35 | 0 | 0 | 0 | 0 | 0 | 0 | 0 | 0 |
| 1.55 | 0 | 0.01 | 0 | 0 | 0 | 0 | 0 | 0 | 0 | 0 |
| 1.65 | 0 | 0 | 0 | 0 | 0 | 0 | 0 | 0 | 0 | 0 |
| 1.75 | 0 | 0 | 0 | 0 | 0 | 0 | 0 | 0 | 0 | 0 |
| 1.85 | 0 | 0 | 0 | 0 | 0 | 0.02 | 0 | 0 | 0 | 0 |
| 1.95 | 0 | 0 | 0 | 0 | 0 | 0.70 | 0 | 0 | 0 | 0 |
| 2.05 | 0 | 0 | 0 | 0 | 0.13 | 2.85 | 0.01 | 0 | 0 | 0 |
| 2.15 | 0 | 0 | 0 | 0 | 4.23 | 3.53 | 0.07 | 0 | 0 | 0 |
| 2.25 | 0 | 0 | 0 | 0 | 8.42 | 2.38 | 0.18 | 0 | 0 | 0 |
| 2.35 | 0 | 0.01 | 0 | 0 | 1.75 | 1.31 | 0.25 | 0 | 0 | 0 |
| 2.45 | 0 | 0.07 | 0.02 | 0 | 0.32 | 0.87 | 0.29 | 0 | 0 | 0 |
| 2.55 | 0 | 0.15 | 0.15 | 0.01 | 0.87 | 0.64 | 0.34 | 0 | 0 | 0 |
| 2.65 | 0.01 | 0.25 | 0.55 | 0.01 | 1.60 | 0.58 | 0.42 | 0.05 | 0.01 | 0 |
| 2.75 | 0.04 | 0.38 | 0.93 | 0.08 | 2.29 | 0.53 | 0.36 | 0.37 | 0.11 | 0.01 |
| 2.85 | 0.14 | 0.56 | 1.37 | 0.18 | 2.78 | 0.54 | 0.37 | 1.09 | 0.50 | 0.31 |
| 2.95 | 0.19 | 0.79 | 1.75 | 0.18 | 2.80 | 0.53 | 0.45 | 1.83 | 1.35 | 1.13 |
| 3.05 | 0.40 | 0.99 | 2.10 | 0.35 | 2.63 | 0.57 | 0.43 | 2.15 | 2.19 | 2.27 |
| 3.15 | 0.51 | 1.27 | 2.07 | 0.41 | 2.21 | 0.61 | 0.47 | 2.14 | 2.59 | 4.02 |
| 3.25 | 0.87 | 1.50 | 1.81 | 0.61 | 1.86 | 0.64 | 0.50 | 1.95 | 2.53 | 4.34 |
| 3.35 | 0.99 | 1.73 | 1.43 | 0.66 | 1.55 | 0.68 | 0.52 | 1.83 | 2.45 | 3.92 |
| 3.45 | 1.43 | 1.81 | 1.15 | 0.94 | 1.25 | 0.70 | 0.55 | 1.70 | 1.90 | 3.33 |
| 3.55 | 1.64 | 1.99 | 1.06 | 1.03 | 1.12 | 0.77 | 0.58 | 1.67 | 1.63 | 2.83 |
| 3.65 | 1.63 | 2.03 | 0.94 | 0.92 | 0.98 | 0.78 | 0.64 | 1.54 | 1.48 | 2.41 |
| 3.75 | 1.95 | 2.19 | 0.91 | 1.03 | 0.91 | 0.79 | 0.61 | 1.43 | 1.27 | 1.80 |
| 3.85 | 1.82 | 2.30 | 0.86 | 0.96 | 0.87 | 0.86 | 0.68 | 1.30 | 1.14 | 1.65 |
| 3.95 | 1.87 | 2.40 | 0.83 | 0.98 | 0.91 | 0.91 | 0.67 | 1.14 | 1.06 | 1.18 |
| 4.05 | 1.83 | 2.28 | 0.81 | 0.87 | 0.94 | 1.02 | 0.70 | 1.04 | 0.98 | 1.09 |
| 4.15 | 1.96 | 2.06 | 0.80 | 0.80 | 1.01 | 1.05 | 0.73 | 0.95 | 0.91 | 1.08 |
| 4.25 | 1.92 | 1.74 | 0.81 | 0.84 | 1.16 | 1.05 | 0.70 | 0.88 | 0.90 | 0.97 |
| 4.35 | 1.95 | 1.47 | 0.85 | 0.76 | 1.38 | 0.98 | 0.72 | 0.83 | 0.88 | 0.89 |
| 4.45 | 1.86 | 1.28 | 0.76 | 0.78 | 1.48 | 0.93 | 0.75 | 0.84 | 0.85 | 0.89 |
| 4.55 | 1.83 | 1.17 | 0.80 | 0.77 | 1.64 | 0.92 | 0.73 | 0.83 | 0.83 | 0.77 |
| 4.65 | 1.66 | 1.07 | 0.80 | 0.74 | 1.76 | 0.89 | 0.75 | 0.82 | 0.78 | 0.81 |
| 4.75 | 1.74 | 1.06 | 0.74 | 0.69 | 1.80 | 0.88 | 0.72 | 0.82 | 0.83 | 0.74 |
| 4.85 | 1.83 | 1.03 | 0.79 | 0.72 | 1.78 | 0.86 | 0.73 | 0.82 | 0.81 | 0.75 |
| 4.95 | 1.68 | 1.11 | 0.75 | 0.63 | 1.81 | 0.86 | 0.73 | 0.84 | 0.84 | 0.75 |
| 5.05 | 1.65 | 1.13 | 0.75 | 0.64 | 1.66 | 0.83 | 0.73 | 0.84 | 0.87 | 1.02 |
| 5.15 | 1.61 | 1.20 | 0.81 | 0.58 | 1.57 | 0.83 | 0.77 | 0.88 | 0.91 | 0.90 |
| 5.25 | 1.44 | 1.31 | 0.78 | 0.64 | 1.47 | 0.80 | 0.75 | 0.88 | 0.93 | 0.85 |
| 5.35 | 1.08 | 1.41 | 0.79 | 0.60 | 1.42 | 0.82 | 0.80 | 0.90 | 0.94 | 1.12 |
| 5.45 | 1.03 | 1.47 | 0.82 | 0.65 | 1.33 | 0.86 | 0.80 | 0.92 | 1.02 | 1.00 |
| 5.55 | 0.98 | 1.57 | 0.81 | 0.57 | 1.29 | 0.87 | 0.82 | 0.95 | 1.01 | 1.14 |
| 5.65 | 0.94 | 1.60 | 0.83 | 0.66 | 1.26 | 0.88 | 0.87 | 0.98 | 1.04 | 1.29 |
| 5.75 | 0.94 | 1.63 | 0.85 | 0.63 | 1.22 | 0.90 | 0.85 | 1.01 | 1.10 | 1.25 |
| 5.85 | 0.98 | 1.60 | 0.87 | 0.66 | 1.18 | 0.90 | 0.88 | 1.04 | 1.09 | 1.25 |
| 5.95 | 1.16 | 1.57 | 0.88 | 0.70 | 1.15 | 0.92 | 0.87 | 1.08 | 1.16 | 1.23 |

At 810 K:

| r (Å) | C–C | C–O | C–Sn | C–Pb | O–O | O–Sn | O–Pb | Sn–Sn | Sn–Pb | Pb–Pb |
| --- | --- | --- | --- | --- | --- | --- | --- | --- | --- | --- |
| 1.15 | 0 | 2.07 | 0 | 0 | 0 | 0 | 0 | 0 | 0 | 0 |
| 1.25 | 0 | 51.71 | 0 | 0 | 0 | 0 | 0 | 0 | 0 | 0 |
| 1.35 | 0 | 32.69 | 0 | 0 | 0 | 0 | 0 | 0 | 0 | 0 |
| 1.45 | 0 | 1.82 | 0 | 0 | 0 | 0 | 0 | 0 | 0 | 0 |
| 1.55 | 0 | 0.04 | 0 | 0 | 0 | 0 | 0 | 0 | 0 | 0 |
| 1.65 | 0 | 0 | 0 | 0 | 0 | 0 | 0 | 0 | 0 | 0 |
| 1.75 | 0 | 0 | 0 | 0 | 0 | 0 | 0 | 0 | 0 | 0 |
| 1.85 | 0 | 0 | 0 | 0 | 0 | 0.04 | 0 | 0 | 0 | 0 |
| 1.95 | 0 | 0 | 0 | 0 | 0 | 0.83 | 0 | 0 | 0 | 0 |
| 2.05 | 0 | 0 | 0 | 0 | 0.24 | 2.84 | 0 | 0 | 0 | 0 |
| 2.15 | 0 | 0 | 0 | 0 | 4.33 | 3.35 | 0.04 | 0 | 0 | 0 |
| 2.25 | 0 | 0.01 | 0 | 0 | 8.08 | 2.35 | 0.09 | 0 | 0 | 0 |
| 2.35 | 0 | 0.01 | 0 | 0 | 2.12 | 1.39 | 0.14 | 0 | 0 | 0 |
| 2.45 | 0 | 0.05 | 0.02 | 0 | 0.38 | 0.89 | 0.24 | 0 | 0 | 0 |
| 2.55 | 0 | 0.10 | 0.18 | 0 | 0.90 | 0.67 | 0.29 | 0 | 0 | 0 |
| 2.65 | 0 | 0.22 | 0.56 | 0 | 1.52 | 0.58 | 0.34 | 0.07 | 0.02 | 0.01 |
| 2.75 | 0 | 0.36 | 1.07 | 0.02 | 2.13 | 0.55 | 0.41 | 0.41 | 0.17 | 0.04 |
| 2.85 | 0.05 | 0.49 | 1.46 | 0.08 | 2.53 | 0.56 | 0.49 | 1.16 | 0.64 | 0.30 |
| 2.95 | 0.24 | 0.73 | 1.74 | 0.13 | 2.47 | 0.58 | 0.48 | 1.83 | 1.49 | 1.04 |
| 3.05 | 0.36 | 0.88 | 1.92 | 0.35 | 2.40 | 0.59 | 0.50 | 2.12 | 2.33 | 1.98 |
| 3.15 | 0.57 | 1.21 | 1.94 | 0.46 | 2.17 | 0.59 | 0.53 | 2.08 | 2.72 | 2.93 |
| 3.25 | 0.70 | 1.35 | 1.76 | 0.64 | 1.89 | 0.67 | 0.56 | 1.96 | 2.61 | 2.79 |
| 3.35 | 0.95 | 1.49 | 1.45 | 0.85 | 1.53 | 0.66 | 0.60 | 1.78 | 2.32 | 3.02 |
| 3.45 | 1.03 | 1.70 | 1.23 | 1.05 | 1.26 | 0.70 | 0.58 | 1.64 | 1.97 | 2.73 |
| 3.55 | 1.14 | 1.81 | 1.08 | 1.04 | 1.10 | 0.73 | 0.65 | 1.58 | 1.71 | 2.32 |
| 3.65 | 1.30 | 1.89 | 0.94 | 1.23 | 1.03 | 0.76 | 0.67 | 1.53 | 1.42 | 1.75 |
| 3.75 | 1.38 | 2.08 | 0.99 | 1.02 | 0.96 | 0.81 | 0.70 | 1.43 | 1.31 | 1.33 |
| 3.85 | 1.51 | 2.14 | 0.91 | 1.09 | 0.89 | 0.84 | 0.73 | 1.25 | 1.17 | 1.24 |
| 3.95 | 1.37 | 2.12 | 0.87 | 1.13 | 0.95 | 0.95 | 0.73 | 1.10 | 1.08 | 0.87 |
| 4.05 | 1.47 | 2.03 | 0.88 | 1.01 | 0.93 | 1.00 | 0.79 | 1.01 | 0.98 | 0.99 |
| 4.15 | 1.52 | 1.77 | 0.84 | 0.98 | 1.01 | 1.06 | 0.77 | 0.93 | 0.95 | 0.86 |
| 4.25 | 1.69 | 1.56 | 0.83 | 0.97 | 1.12 | 1.03 | 0.78 | 0.90 | 0.90 | 0.80 |
| 4.35 | 1.61 | 1.43 | 0.80 | 0.81 | 1.29 | 1.02 | 0.82 | 0.87 | 0.86 | 0.80 |
| 4.45 | 1.68 | 1.26 | 0.81 | 0.83 | 1.43 | 0.96 | 0.82 | 0.87 | 0.85 | 0.66 |
| 4.55 | 1.67 | 1.08 | 0.82 | 0.86 | 1.53 | 0.92 | 0.83 | 0.84 | 0.87 | 0.73 |
| 4.65 | 1.84 | 1.03 | 0.77 | 0.90 | 1.67 | 0.93 | 0.82 | 0.83 | 0.83 | 0.71 |
| 4.75 | 1.77 | 1.03 | 0.78 | 0.83 | 1.71 | 0.91 | 0.80 | 0.83 | 0.85 | 0.76 |
| 4.85 | 1.82 | 1.01 | 0.76 | 0.83 | 1.70 | 0.88 | 0.83 | 0.86 | 0.91 | 0.75 |
| 4.95 | 1.59 | 1.05 | 0.75 | 0.79 | 1.62 | 0.87 | 0.78 | 0.87 | 0.87 | 0.62 |
| 5.05 | 1.71 | 1.08 | 0.77 | 0.82 | 1.57 | 0.84 | 0.81 | 0.86 | 0.95 | 0.76 |
| 5.15 | 1.64 | 1.18 | 0.78 | 0.74 | 1.50 | 0.84 | 0.82 | 0.87 | 0.95 | 0.77 |
| 5.25 | 1.28 | 1.24 | 0.79 | 0.77 | 1.46 | 0.82 | 0.87 | 0.88 | 0.98 | 0.87 |
| 5.35 | 1.20 | 1.33 | 0.77 | 0.78 | 1.37 | 0.83 | 0.84 | 0.91 | 1.00 | 0.98 |
| 5.45 | 1.16 | 1.44 | 0.80 | 0.74 | 1.32 | 0.82 | 0.85 | 0.92 | 1.03 | 0.95 |
| 5.55 | 0.90 | 1.45 | 0.81 | 0.78 | 1.27 | 0.84 | 0.90 | 0.94 | 1.04 | 0.92 |
| 5.65 | 0.88 | 1.52 | 0.82 | 0.79 | 1.24 | 0.86 | 0.88 | 0.98 | 1.04 | 1.01 |
| 5.75 | 0.96 | 1.49 | 0.87 | 0.73 | 1.20 | 0.88 | 0.93 | 1.00 | 1.08 | 0.98 |
| 5.85 | 0.95 | 1.48 | 0.89 | 0.78 | 1.21 | 0.89 | 0.92 | 1.03 | 1.13 | 1.14 |
| 5.95 | 1.09 | 1.41 | 0.92 | 0.81 | 1.17 | 0.91 | 0.88 | 1.07 | 1.14 | 1.07 |

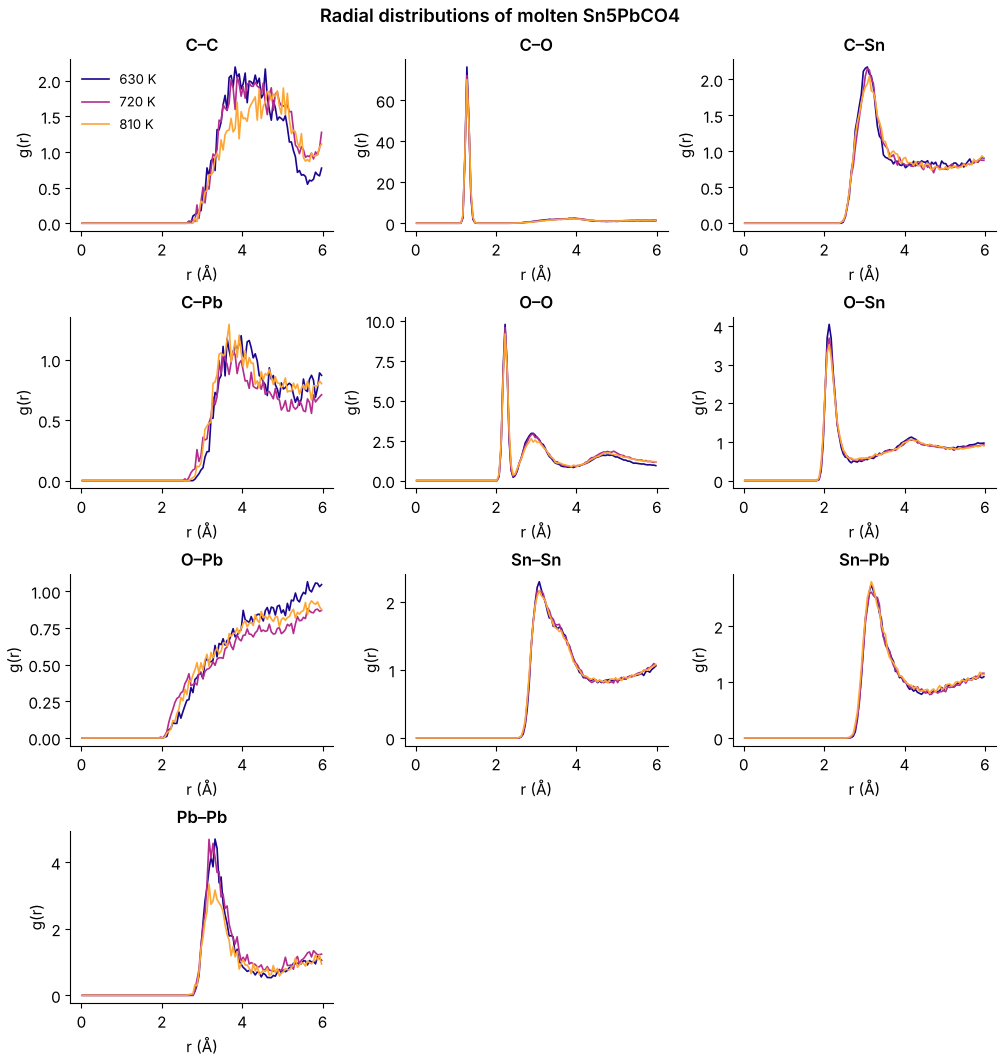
The radial distribution of each pair of elements in molten Sn5PbCO4, at 630, 720 and 810 K.

The number of neighbours is the integral of 4πr²ρ g(r) out to the minimum after the first peak, on the finer steps. A peak under 0.8 doesn't count, and a pair is left out unless g(r), smoothed, then falls to under 1 and under 0.6 of the peak within the range gathered.

| T (K) | Pair | Peak (Å) | Height | Minimum (Å) | Of the second round the first | Of the first round the second |
| --- | --- | --- | --- | --- | --- | --- |
| 630 | C–C | 3.83 | 2.2 | 5.70 | 3.77 | 3.77 |
| 720 | C–C | 4.33 | 2.0 | 5.70 | 4.10 | 4.10 |
| 810 | C–C | 4.62 | 1.9 | 5.65 | 3.62 | 3.62 |
| 630 | C–O | 1.28 | 76.2 | 1.75 | 3.00 | 0.75 |
| 720 | C–O | 1.28 | 72.0 | 1.70 | 3.00 | 0.75 |
| 810 | C–O | 1.28 | 70.0 | 1.75 | 3.00 | 0.75 |
| 630 | C–Sn | 3.08 | 2.2 | 4.05 | 5.02 | 1.00 |
| 720 | C–Sn | 3.08 | 2.1 | 5.00 | 9.13 | 1.83 |
| 810 | C–Sn | 3.12 | 2.0 | 4.95 | 8.85 | 1.77 |
| 630 | C–Pb | 3.98 | 1.2 | 5.40 | 1.89 | 1.89 |
| 630 | O–O | 2.23 | 9.8 | 2.50 | 1.53 | 1.53 |
| 720 | O–O | 2.23 | 9.6 | 2.50 | 1.54 | 1.54 |
| 810 | O–O | 2.23 | 9.2 | 2.50 | 1.55 | 1.55 |
| 630 | O–Sn | 2.12 | 4.0 | 2.75 | 1.71 | 1.37 |
| 720 | O–Sn | 2.12 | 3.7 | 2.90 | 1.87 | 1.50 |
| 810 | O–Sn | 2.12 | 3.5 | 2.80 | 1.74 | 1.39 |
| 630 | Sn–Sn | 3.08 | 2.3 | 4.65 | 8.61 | 8.61 |
| 720 | Sn–Sn | 3.03 | 2.2 | 4.85 | 9.70 | 9.70 |
| 810 | Sn–Sn | 3.08 | 2.2 | 4.75 | 8.99 | 8.99 |
| 630 | Sn–Pb | 3.18 | 2.7 | 4.45 | 1.56 | 7.78 |
| 720 | Sn–Pb | 3.18 | 2.6 | 4.65 | 1.75 | 8.77 |
| 810 | Sn–Pb | 3.18 | 2.8 | 4.65 | 1.77 | 8.83 |
| 630 | Pb–Pb | 3.33 | 4.7 | 4.70 | 2.11 | 2.11 |
| 720 | Pb–Pb | 3.18 | 4.7 | 4.80 | 2.48 | 2.48 |
| 810 | Pb–Pb | 3.18 | 3.3 | 4.95 | 2.06 | 2.06 |

The same integral, out to about a covalent bond's length, shows bonds between elements that were given negative nominal charges, which those charges don't allow for. The crystal's are counted for as many atoms.

| T (K) | Pair | Within (Å) | Bonds in the box |
| --- | --- | --- | --- |
| crystal at rest | C–O | 1.60 | 96.0 |
| 630 | C–O | 1.60 | 96.0 |
| 720 | C–O | 1.60 | 96.0 |
| 810 | C–O | 1.60 | 96.0 |

## Diffusion

The mean squared displacement of C, in Å²:

| Time (ps) | 630 K | 720 K | 810 K |
| --- | --- | --- | --- |
| 0.1 | 0.14 | 0.16 | 0.19 |
| 0.2 | 0.24 | 0.28 | 0.36 |
| 0.3 | 0.33 | 0.38 | 0.49 |
| 0.4 | 0.39 | 0.46 | 0.60 |
| 0.7 | 0.52 | 0.63 | 0.88 |
| 1.2 | 0.67 | 0.83 | 1.23 |
| 1.9 | 0.82 | 1.05 | 1.66 |
| 3.1 | 1.04 | 1.38 | 2.29 |
| 5.0 | 1.37 | 1.90 | 3.21 |
| 7.5 | 1.90 | 2.45 | 4.42 |
| 10.0 | 2.31 | 3.06 | 5.56 |
| 12.5 | 2.87 | 3.69 | 6.63 |
| 15.0 | 3.13 | 4.34 | 7.73 |
| 17.5 | 3.56 | 4.87 | 8.74 |
| 20.0 | 3.75 | 5.68 | 9.08 |

The mean squared displacement of O, in Å²:

| Time (ps) | 630 K | 720 K | 810 K |
| --- | --- | --- | --- |
| 0.1 | 0.24 | 0.28 | 0.34 |
| 0.2 | 0.39 | 0.46 | 0.59 |
| 0.3 | 0.48 | 0.58 | 0.76 |
| 0.4 | 0.56 | 0.68 | 0.91 |
| 0.7 | 0.73 | 0.91 | 1.28 |
| 1.2 | 0.92 | 1.19 | 1.76 |
| 1.9 | 1.11 | 1.51 | 2.33 |
| 3.1 | 1.39 | 1.97 | 3.17 |
| 5.0 | 1.84 | 2.65 | 4.31 |
| 7.5 | 2.48 | 3.40 | 5.75 |
| 10.0 | 3.02 | 4.08 | 7.06 |
| 12.5 | 3.65 | 4.86 | 8.10 |
| 15.0 | 4.00 | 5.58 | 9.21 |
| 17.5 | 4.44 | 6.21 | 10.27 |
| 20.0 | 4.74 | 7.02 | 10.68 |

The mean squared displacement of Sn, in Å²:

| Time (ps) | 630 K | 720 K | 810 K |
| --- | --- | --- | --- |
| 0.1 | 0.10 | 0.12 | 0.13 |
| 0.2 | 0.26 | 0.30 | 0.35 |
| 0.3 | 0.39 | 0.46 | 0.54 |
| 0.4 | 0.51 | 0.61 | 0.73 |
| 0.7 | 0.79 | 0.98 | 1.24 |
| 1.2 | 1.15 | 1.48 | 2.00 |
| 1.9 | 1.56 | 2.10 | 2.97 |
| 3.1 | 2.21 | 3.09 | 4.51 |
| 5.0 | 3.23 | 4.62 | 6.78 |
| 7.5 | 4.56 | 6.58 | 9.84 |
| 10.0 | 5.96 | 8.53 | 12.96 |
| 12.5 | 7.28 | 10.52 | 16.01 |
| 15.0 | 8.60 | 12.54 | 18.96 |
| 17.5 | 9.79 | 14.45 | 22.17 |
| 20.0 | 11.02 | 16.56 | 24.86 |

The mean squared displacement of Pb, in Å²:

| Time (ps) | 630 K | 720 K | 810 K |
| --- | --- | --- | --- |
| 0.1 | 0.07 | 0.08 | 0.09 |
| 0.2 | 0.22 | 0.26 | 0.30 |
| 0.3 | 0.38 | 0.45 | 0.53 |
| 0.4 | 0.54 | 0.64 | 0.76 |
| 0.7 | 0.92 | 1.11 | 1.43 |
| 1.2 | 1.39 | 1.74 | 2.39 |
| 1.9 | 1.91 | 2.47 | 3.60 |
| 3.1 | 2.78 | 3.53 | 5.50 |
| 5.0 | 4.16 | 5.11 | 8.17 |
| 7.5 | 5.80 | 7.15 | 11.99 |
| 10.0 | 7.32 | 9.30 | 15.82 |
| 12.5 | 8.77 | 11.33 | 19.36 |
| 15.0 | 10.30 | 13.64 | 22.98 |
| 17.5 | 11.59 | 15.76 | 26.83 |
| 20.0 | 12.56 | 18.48 | 29.31 |

D is a sixth of the slope between a tenth and four tenths of the run, with an error from resampling the atoms. The table has it in 10⁻⁵ cm²/s, which is a tenth of an Å²/ps.

| Element | 630 K | 720 K | 810 K |
| --- | --- | --- | --- |
| C | under 0.27 ± 0.03 | 0.42 ± 0.08 | 0.68 ± 0.09 |
| O | 0.32 ± 0.02 | 0.48 ± 0.04 | 0.72 ± 0.05 |
| Sn | 0.87 ± 0.06 | 1.32 ± 0.10 | 2.02 ± 0.14 |
| Pb | 0.95 ± 0.10 | 1.47 ± 0.17 | 2.39 ± 0.34 |

At 630 K some element had moved under 2 Å by the end of that stretch. The melt is then too thick, or too near a glass, for a viscosity from a run this short, and the small values of D are upper limits.

## Viscosity

The viscosity is V/kT times the integral of a shear stress's correlation with itself. Five independent shear stresses were followed, each in two halves of the run, and the error is the standard error of those ten. The table has the integral in mPa s against its upper limit.

| Limit (ps) | 630 K | 720 K | 810 K |
| --- | --- | --- | --- |
| 0.2 | 1.73 ± 0.20 | 1.52 ± 0.20 | 1.47 ± 0.14 |
| 0.4 | 2.50 ± 0.37 | 2.13 ± 0.37 | 1.91 ± 0.25 |
| 0.6 | 3.32 ± 0.54 | 2.77 ± 0.55 | 2.20 ± 0.30 |
| 0.8 | 3.92 ± 0.67 | 3.31 ± 0.71 | 2.42 ± 0.32 |
| 1.0 | 4.49 ± 0.82 | 3.76 ± 0.84 | 2.55 ± 0.39 |
| 1.2 | 5.07 ± 0.98 | 4.20 ± 0.98 | 2.69 ± 0.46 |
| 1.4 | 5.59 ± 1.14 | 4.53 ± 1.12 | 2.86 ± 0.53 |
| 1.6 | 6.14 ± 1.29 | 4.84 ± 1.25 | 3.01 ± 0.60 |
| 1.8 | 6.67 ± 1.44 | 5.15 ± 1.37 | 3.09 ± 0.67 |
| 2.0 | 7.16 ± 1.57 | 5.50 ± 1.52 | 3.16 ± 0.75 |
| 2.2 | 7.67 ± 1.72 | 5.76 ± 1.65 | 3.21 ± 0.82 |
| 2.4 | 8.16 ± 1.88 | 6.04 ± 1.79 | 3.31 ± 0.91 |
| 2.6 | 8.61 ± 2.01 | 6.29 ± 1.93 | 3.35 ± 0.97 |
| 2.8 | 9.09 ± 2.16 | 6.56 ± 2.09 | 3.49 ± 1.03 |
| 3.0 | 9.63 ± 2.33 | 6.80 ± 2.24 | 3.60 ± 1.10 |
| 3.2 | 10.11 ± 2.51 | 7.15 ± 2.38 | 3.66 ± 1.19 |
| 3.4 | 10.56 ± 2.69 | 7.42 ± 2.51 | 3.74 ± 1.26 |
| 3.6 | 10.94 ± 2.84 | 7.65 ± 2.67 | 3.82 ± 1.34 |
| 3.8 | 11.29 ± 2.96 | 7.93 ± 2.79 | 3.81 ± 1.44 |
| 4.0 | 11.64 ± 3.12 | 8.18 ± 2.94 | 3.91 ± 1.49 |

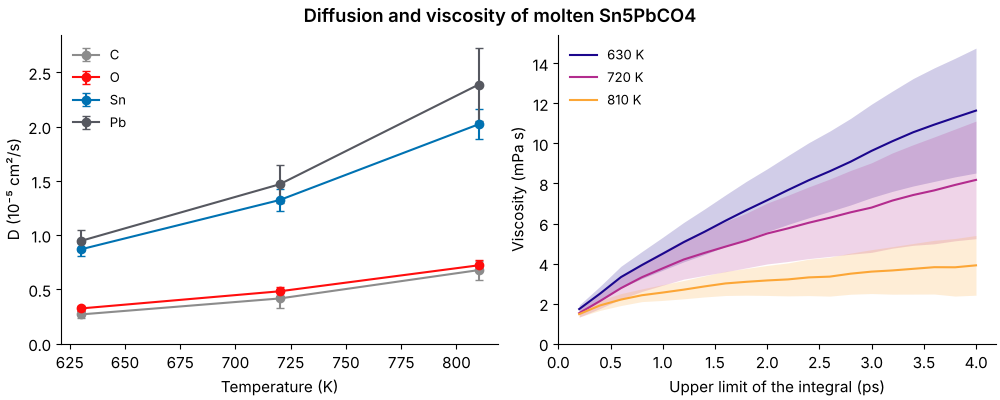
Each element's diffusion coefficient in molten Sn5PbCO4 against temperature (left), and the Green–Kubo integral of its shear stress with its standard error (right). Its noise grows with the limit, so a viscosity is read from the first stretch that rises by under 15%, if there is one, and leaves out any later drift.

Noise grows with the limit, so the value taken is the mean over the first stretch, from 0.6, 1, 1.4 or 2 ps to twice that, in which the integral rises by under 15%. Half that stretch's change is added to its error in quadrature. Failing such a stretch the last is used, and gives only a lower limit if the rise is larger than the error. At 630 K it is not resolved. At 720 K it is 6.84 ± 2.60 mPa s, from 2 to 4 ps. At 810 K it is 3.55 ± 1.18 mPa s, from 2 to 4 ps.
